# NMR shieldings and shifts: Ba4SnW3O14, polymorph S1

The nominal charges in Ba4SnW3O14 are Ba +2, Sn +2, W +6 and O -2.

A magnetic field drives currents in the electrons, whose own field at a nucleus is −σB. The shielding tensor σ has principal values σ₁₁ ≤ σ₂₂ ≤ σ₃₃. Their mean is the isotropic shielding, which places a line under fast spinning. The span σ₃₃ − σ₁₁ and the skew, 3(mean − σ₂₂)/span, give the shape of a powder's line at rest. A spectrum shows shifts and not shieldings, δ = σ(reference) − σ, so each reference here is calculated too.

VASP finds the currents by linear response with gauge-including projectors (GIPAW), at a cutoff of 600 eV and with scalar relativity. It has that response neither for hybrids nor with the kinetic-energy density, so the functional is r²SCAN-L, the form of r²SCAN that takes the density's Laplacian in its place, on the structures as r²SCAN+rVV10 relaxed them. Its gaps are too narrow, which tends to stretch the differences between sites. The k-meshes are moved off Γ, which makes them converge faster, and each crystal is run on two. Their difference is the error bar, which leaves out the functional's error, vibrations and spin–orbit coupling. That last omission matters at and beside Sn, W.

VASP lists each atom's tensor without and with the field of the sample's own magnetisation. The first is used here, and that field is added for a sphere from the valence electrons' susceptibility, since spherical cores add nothing to another nucleus's isotropic shielding. VASP has two approximations to that susceptibility, and this is the one called vGv, whereas its own second column takes pGv. The tensors are then averaged over the crystal's symmetry, of which VASP may use only a part.

Polymorph S1 has the space group Cm and 22 atoms in its cell. Taken as metals: Sn.

For reference, BaWO4, Ba3W2O9, BaSnO3 and Sn are relaxed in the same way and put through the same calculation. They made up the lowest mixture of competing phases at 0 K in the learned potential of the structure search. DFT may favour another mixture, so a sample that split could hold other phases, with other spectra.

## Ba4SnW3O14, polymorph S1

Within 0.02 Å its space group is Cm, and its cell of 22 atoms has these vectors in Å, which fix x, y and z: a₁ = (-2.1898, 0.0000, 6.8350); a₂ = (4.2399, -5.7914, 0.0000); a₃ = (4.2399, 5.7914, 0.0000). Each atom's number in VASP's tables for this cell (a supercell has its own), its site and its fractional coordinates are:

```
  1 O1    0.14967 0.59706 0.85816
  2 O2    0.80754 0.04372 0.29321
  3 O1    0.14967 0.85816 0.59706
  4 O2    0.80754 0.29321 0.04372
  5 O3    0.96518 0.17516 0.71216
  6 O3    0.96518 0.71216 0.17516
  7 O4    0.18260 0.42707 0.13825
  8 O5    0.75390 0.77330 0.48065
  9 O4    0.18260 0.13825 0.42707
 10 O5    0.75390 0.48065 0.77330
 11 O6    0.62542 0.33832 0.33832
 12 O7    0.64334 0.89922 0.89922
 13 O8    0.41625 0.17604 0.93881
 14 O8    0.41625 0.93881 0.17604
 15 Sn1   0.57299 0.57049 0.57049
 16 Ba1   0.07151 0.00345 0.00345
 17 Ba2   0.02163 0.46737 0.46737
 18 Ba3   0.52514 0.58765 0.06767
 19 Ba3   0.52515 0.06767 0.58765
 20 W1    0.58877 0.09869 0.09869
 21 W2    0.98714 0.49032 0.98645
 22 W2    0.98714 0.98645 0.49032
```

| Site | Atoms in the cell | Neighbours (within 1.2 times either atom's nearest, as they are or scaled by covalent radii, with no atom but hydrogen between; a cation among anions lists only those) |
| --- | --- | --- |
| O1 | 2 | 1 W at 1.81 Å; 3 Ba at 2.60–2.98 Å |
| O2 | 2 | 2 W at 1.93–2.08 Å; 3 Ba at 2.91–3.17 Å |
| O3 | 2 | 1 W at 1.81 Å; 2 Ba at 2.79–3.01 Å |
| O4 | 2 | 1 W at 1.83 Å; 3 Ba at 2.72–2.81 Å |
| O5 | 2 | 1 W at 2.03 Å; 1 Sn at 2.10 Å; 2 Ba at 2.89–2.91 Å |
| O6 | 1 | 1 W at 1.97 Å; 1 Sn at 2.11 Å; 1 Ba at 2.72 Å; 2 Ba at 3.09 Å |
| O7 | 1 | 1 W at 1.85 Å; 3 Ba at 2.92–2.93 Å |
| O8 | 2 | 1 W at 1.81 Å; 3 Ba at 2.70–2.74 Å |
| Sn1 | 1 | 3 O at 2.10–2.11 Å |
| Ba1 | 1 | 11 O at 2.74–3.04 Å |
| Ba2 | 1 | 7 O at 2.60–2.91 Å |
| Ba3 | 2 | 10 O at 2.70–3.17 Å |
| W1 | 1 | 6 O at 1.81–2.08 Å |
| W2 | 2 | 5 O at 1.81–2.03 Å |

The main mesh makes the crystal repeat after at least 23.2 Å, with 48 k-points. On it r²SCAN-L's least direct gap is 3.11 eV. VASP's susceptibility, in 10⁻⁶ cm³ per mole of cells, and its tensors, in ppm, are:

```
Approximate magnetic susceptibility, vGv (10^-6 cm^3/mole)
     1       -159.771649          0.000000         -3.842590
     2          0.000000       -155.119457          0.000000
     3         -3.825460          0.000000       -161.087220

CSA tensor (J. Mason, Solid State Nucl. Magn. Reson. 2, 285 (1993))
  for chemical shielding  (including the isotropic core contribution)
  BDIR labels direction of applied magnetic field (i.e. B0)
  For BDIR==1, B0 along x-axis, etc.
  Induced field listed along cartesian directions for each BDIR
 ------------------------------------------------------------------------------------------
                 EXCLUDING G=0 CONTRIBUTION              INCLUDING G=0 CONTRIBUTION
 ------------------------------------------------------------------------------------------
  ion  BDIR            X           Y           Z                X           Y           Z
          (   iso_shield        span        skew ) (   iso_shield        span        skew )
 ------------------------------------------------------------------------------------------
    1     1    -327.7410     70.7697     13.6427        -317.8691     70.7697     13.7901
          2     100.6531   -209.3448   -127.4783         100.6531   -199.6321   -127.4783
          3     -56.1629   -157.6315   -256.4860         -56.0300   -157.6315   -246.5192
          (    -264.5239    340.2313      0.5324 ) (    -254.6735    340.2469      0.5307 )
    2     1     -86.7568    -28.2490     -8.5364         -76.8849    -28.2490     -8.3889
          2      14.0984    -17.6284     34.7070          14.0984     -7.9158     34.7070
          3      30.2283     28.2859    -67.7280          30.3612     28.2859    -57.7612
          (     -57.3711     95.4395      0.4558 ) (     -47.5206     95.4307      0.4503 )
    3     1    -327.7410    -70.7697     13.6427        -317.8691    -70.7697     13.7901
          2    -100.6531   -209.3448    127.4783        -100.6531   -199.6321    127.4783
          3     -56.1629    157.6315   -256.4860         -56.0300    157.6315   -246.5192
          (    -264.5239    340.2313      0.5324 ) (    -254.6735    340.2469      0.5307 )
    4     1     -86.7568     28.2490     -8.5364         -76.8849     28.2490     -8.3889
          2     -14.0984    -17.6284    -34.7070         -14.0984     -7.9158    -34.7070
          3      30.2283    -28.2859    -67.7280          30.3612    -28.2859    -57.7612
          (     -57.3711     95.4395      0.4558 ) (     -47.5206     95.4307      0.4503 )
    5     1      -4.1845     31.7203    -18.1723           5.6874     31.7203    -18.0248
          2      52.9030   -258.0737    -20.0634          52.9030   -248.3611    -20.0634
          3      13.1119    -22.5319   -225.1423          13.2448    -22.5319   -215.1755
          (    -162.4668    276.5493      0.5864 ) (    -152.6164    276.6707      0.5850 )
    6     1      -4.1845    -31.7203    -18.1723           5.6874    -31.7203    -18.0248
          2     -52.9030   -258.0737     20.0634         -52.9030   -248.3611     20.0634
          3      13.1119     22.5319   -225.1423          13.2448     22.5319   -215.1755
          (    -162.4668    276.5493      0.5864 ) (    -152.6164    276.6707      0.5850 )
    7     1    -282.9679    -41.2063     15.0243        -273.0959    -41.2063     15.1717
          2     -27.8901   -266.1727    127.4027         -27.8901   -256.4600    127.4027
          3       5.9020    163.0261   -229.8196           6.0349    163.0261   -219.8528
          (    -259.6534    302.9625      0.1542 ) (    -249.8029    303.0210      0.1533 )
    8     1     -10.2659     26.1144      0.9962          -0.3939     26.1144      1.1437
          2      23.7878    -69.8952    -52.8303          23.7878    -60.1825    -52.8303
          3       7.6484    -43.8677    -22.6078           7.7813    -43.8677    -12.6411
          (     -34.2563    118.5016     -0.6262 ) (     -24.4058    118.5300     -0.6304 )
    9     1    -282.9679     41.2063     15.0243        -273.0959     41.2063     15.1717
          2      27.8901   -266.1727   -127.4027          27.8901   -256.4600   -127.4027
          3       5.9020   -163.0261   -229.8196           6.0349   -163.0261   -219.8528
          (    -259.6534    302.9625      0.1542 ) (    -249.8029    303.0210      0.1533 )
   10     1     -10.2659    -26.1144      0.9962          -0.3939    -26.1144      1.1437
          2     -23.7878    -69.8952     52.8303         -23.7878    -60.1825     52.8303
          3       7.6484     43.8677    -22.6078           7.7813     43.8677    -12.6411
          (     -34.2563    118.5016     -0.6262 ) (     -24.4058    118.5300     -0.6304 )
   11     1     -17.4079      0.0000     10.2512          -7.5359      0.0000     10.3986
          2       0.0000    -77.8495      0.0000           0.0000    -68.1369      0.0000
          3     -96.3352      0.0000    -82.7763         -96.2023      0.0000    -72.8095
          (     -59.3446    108.0901      0.5136 ) (     -49.4941    107.8096      0.5188 )
   12     1     -35.9998      0.0000    -73.1479         -26.1279      0.0000    -73.0004
          2       0.0000   -338.0019      0.0000           0.0000   -328.2893      0.0000
          3      76.9366      0.0000   -312.4140          77.0694      0.0000   -302.4472
          (    -228.8052    302.0151      0.8306 ) (    -218.9548    302.1764      0.8291 )
   13     1    -367.2179      8.7281     32.4332        -357.3459      8.7281     32.5806
          2     -13.3273   -249.5712    108.9786         -13.3273   -239.8586    108.9786
          3       3.9384    170.8189   -236.0661           4.0713    170.8189   -226.0993
          (    -284.2850    289.1462      0.7774 ) (    -274.4346    289.2409      0.7762 )
   14     1    -367.2179     -8.7281     32.4332        -357.3459     -8.7281     32.5806
          2      13.3273   -249.5712   -108.9786          13.3273   -239.8586   -108.9786
          3       3.9384   -170.8189   -236.0661           4.0713   -170.8189   -226.0993
          (    -284.2850    289.1462      0.7774 ) (    -274.4346    289.2409      0.7762 )
   15     1    2874.6907      0.0000   -187.0733        2884.5627      0.0000   -186.9259
          2       0.0000   3095.6954      0.0000           0.0000   3105.4081      0.0000
          3    -141.7886      0.0000   3454.8577        -141.6558      0.0000   3464.8245
          (    3141.7479    666.8913      0.2072 ) (    3151.5984    666.8356      0.2078 )
   16     1    5579.6947      0.0000     96.3521        5589.5667      0.0000     96.4995
          2       0.0000   5434.5601      0.0000           0.0000   5444.2727      0.0000
          3     108.9767      0.0000   5519.0582         109.1096      0.0000   5529.0250
          (    5511.1043    221.8639      0.9300 ) (    5520.9548    222.1917      0.9293 )
   17     1    5280.0071      0.0000     48.9554        5289.8791      0.0000     49.1028
          2       0.0000   5168.0228      0.0000           0.0000   5177.7354      0.0000
          3      88.2813      0.0000   5124.8025          88.4141      0.0000   5134.7693
          (    5190.9441    207.1771      0.3319 ) (    5200.7946    207.2920      0.3337 )
   18     1    5553.8433    -23.9792      0.5049        5563.7152    -23.9792      0.6523
          2      15.6284   5323.8163     29.0412          15.6284   5333.5289     29.0412
          3      63.1875    -19.8853   5371.8415          63.3204    -19.8853   5381.8083
          (    5416.5003    236.1614      0.6281 ) (    5426.3508    236.3671      0.6267 )
   19     1    5553.8433     23.9792      0.5049        5563.7152     23.9792      0.6523
          2     -15.6284   5323.8163    -29.0412         -15.6284   5333.5289    -29.0412
          3      63.1875     19.8853   5371.8415          63.3204     19.8853   5381.8083
          (    5416.5003    236.1614      0.6281 ) (    5426.3508    236.3671      0.6267 )
   20     1    1318.9426      0.0000   -121.6947        1328.8146      0.0000   -121.5472
          2       0.0000   1105.8551      0.0000           0.0000   1115.5677      0.0000
          3    -125.5875      0.0000   1000.3804        -125.4546      0.0000   1010.3471
          (    1141.7260    403.2746      0.2668 ) (    1151.5765    403.0278      0.2680 )
   21     1    1229.3065     76.0946   -121.6292        1239.1785     76.0946   -121.4818
          2      47.0075    994.0332   -134.0665          47.0075   1003.7458   -134.0665
          3    -164.7952   -104.4621    909.5317        -164.6623   -104.4621    919.4984
          (    1044.2905    510.1482      0.2057 ) (    1054.1409    509.9654      0.2060 )
   22     1    1229.3065    -76.0946   -121.6292        1239.1785    -76.0946   -121.4818
          2     -47.0075    994.0332    134.0665         -47.0075   1003.7458    134.0665
          3    -164.7952    104.4621    909.5317        -164.6623    104.4621    919.4984
          (    1044.2905    510.1482      0.2057 ) (    1054.1409    509.9654      0.2060 )
```

The susceptibility's mean is -158.7. For a cell of 335.7 Å³ that is -0.785×10⁻⁶ by volume, so the sample's own field adds −(8π/3) × (-0.785) = 6.58 ppm. Atom 1's tensor without that term has the diagonal -327.74, -209.34, -256.49, whose mean is -264.52. With the term, and averaged over like atoms, O1 has -257.95 ppm. Like atoms differ by at most 0.00 ppm before they are averaged.

| Site | σ₁₁ | σ₂₂ | σ₃₃ | Isotropic |
| --- | --- | --- | --- | --- |
| O1 | -398.0 | -318.1 | -57.7 | -257.9 |
| O2 | -91.4 | -65.1 | 4.1 | -50.8 |
| O3 | -267.3 | -209.9 | 9.4 | -155.9 |
| O4 | -396.9 | -268.5 | -93.8 | -253.1 |
| O5 | -99.4 | -2.7 | 19.1 | -27.7 |
| O6 | -97.3 | -71.4 | 10.5 | -52.8 |
| O7 | -331.6 | -305.8 | -29.4 | -222.2 |
| O8 | -384.9 | -352.5 | -95.7 | -277.7 |
| Sn1 | 2838.0 | 3102.1 | 3504.8 | 3148.3 |
| Ba1 | 5441.0 | 5448.8 | 5663.2 | 5517.7 |
| Ba2 | 5105.4 | 5174.5 | 5312.7 | 5197.5 |
| Ba3 | 5329.6 | 5373.7 | 5566.0 | 5423.1 |
| W1 | 964.8 | 1112.3 | 1367.8 | 1148.3 |
| W2 | 813.4 | 1015.9 | 1323.4 | 1050.9 |

| Site | Atoms | Isotropic shielding (ppm) | Span (ppm) | Skew |
| --- | --- | --- | --- | --- |
| O1 | 2 | -257.9 | 340.2 | +0.53 |
| O2 | 2 | -50.8 | 95.4 | +0.45 |
| O3 | 2 | -155.9 | 276.7 | +0.59 |
| O4 | 2 | -253.1 | 303.0 | +0.15 |
| O5 | 2 | -27.7 | 118.5 | -0.63 |
| O6 | 1 | -52.8 | 107.8 | +0.52 |
| O7 | 1 | -222.2 | 302.2 | +0.83 |
| O8 | 2 | -277.7 | 289.2 | +0.78 |
| Sn1 | 1 | 3148.3 | 666.8 | +0.21 |
| Ba1 | 1 | 5517.7 | 222.2 | +0.93 |
| Ba2 | 1 | 5197.5 | 207.3 | +0.33 |
| Ba3 | 2 | 5423.1 | 236.4 | +0.63 |
| W1 | 1 | 1148.3 | 403.0 | +0.27 |
| W2 | 2 | 1050.9 | 510.0 | +0.21 |

## BaWO4, a competing phase

It has no shieldings, since the electrons didn't settle.

## Ba3W2O9, a competing phase

It has no shieldings, since the electrons didn't settle.

## BaSnO3, a competing phase

Within 0.02 Å its space group is Pm-3m, and its cell of 5 atoms has these vectors in Å, which fix x, y and z: a₁ = (4.1201, 0.0000, 0.0000); a₂ = (0.0000, 4.1201, 0.0000); a₃ = (0.0000, 0.0000, 4.1201). Each atom's number in VASP's tables for this cell (a supercell has its own), its site and its fractional coordinates are:

```
  1 O1    0.50000 0.00000 0.50000
  2 O1    0.50000 0.50000 0.00000
  3 O1    0.00000 0.50000 0.50000
  4 Sn1   0.50000 0.50000 0.50000
  5 Ba1   0.00000 0.00000 0.00000
```

| Site | Atoms in the cell | Neighbours (within 1.2 times either atom's nearest, as they are or scaled by covalent radii, with no atom but hydrogen between; a cation among anions lists only those) |
| --- | --- | --- |
| O1 | 3 | 2 Sn at 2.06 Å; 4 Ba at 2.91 Å |
| Sn1 | 1 | 6 O at 2.06 Å |
| Ba1 | 1 | 12 O at 2.91 Å |

The main mesh makes the crystal repeat after at least 41.2 Å, with 1000 k-points. On it r²SCAN-L's least direct gap is 2.04 eV. VASP's susceptibility, in 10⁻⁶ cm³ per mole of cells, and its tensors, in ppm, are:

```
Approximate magnetic susceptibility, vGv (10^-6 cm^3/mole)
     1        -41.552354         -0.000000         -0.000000
     2         -0.000000        -41.552354         -0.000000
     3         -0.000000          0.000000        -41.552354

CSA tensor (J. Mason, Solid State Nucl. Magn. Reson. 2, 285 (1993))
  for chemical shielding  (including the isotropic core contribution)
  BDIR labels direction of applied magnetic field (i.e. B0)
  For BDIR==1, B0 along x-axis, etc.
  Induced field listed along cartesian directions for each BDIR
 ------------------------------------------------------------------------------------------
                 EXCLUDING G=0 CONTRIBUTION              INCLUDING G=0 CONTRIBUTION
 ------------------------------------------------------------------------------------------
  ion  BDIR            X           Y           Z                X           Y           Z
          (   iso_shield        span        skew ) (   iso_shield        span        skew )
 ------------------------------------------------------------------------------------------
    1     1      98.5201      0.0000      0.0000         110.3590      0.0000      0.0000
          2      -0.0000     92.9722      0.0000          -0.0000    104.8110     -0.0000
          3       0.0000      0.0000     98.5201           0.0000      0.0000    110.3590
          (      96.6708      5.5479     -1.0000 ) (     108.5097      5.5479     -1.0000 )
    2     1      98.5201      0.0000      0.0000         110.3590      0.0000      0.0000
          2      -0.0000     98.5201     -0.0000          -0.0000    110.3590     -0.0000
          3      -0.0000     -0.0000     92.9722          -0.0000     -0.0000    104.8110
          (      96.6708      5.5479     -1.0000 ) (     108.5097      5.5479     -1.0000 )
    3     1      92.9722      0.0000     -0.0000         104.8110      0.0000     -0.0000
          2       0.0000     98.5201     -0.0000           0.0000    110.3590     -0.0000
          3       0.0000     -0.0000     98.5201           0.0000     -0.0000    110.3590
          (      96.6708      5.5479     -1.0000 ) (     108.5097      5.5479     -1.0000 )
    4     1    3463.8556     -0.0000     -0.0000        3475.6945     -0.0000     -0.0000
          2      -0.0000   3463.8556     -0.0000          -0.0000   3475.6945     -0.0000
          3       0.0000      0.0000   3463.8556           0.0000      0.0000   3475.6945
          (    3463.8556      0.0000      0.0000 ) (    3475.6945      0.0000      0.0000 )
    5     1    5058.0670     -0.0000      0.0000        5069.9059     -0.0000      0.0000
          2       0.0000   5058.0670     -0.0000           0.0000   5069.9059     -0.0000
          3      -0.0000      0.0000   5058.0670          -0.0000      0.0000   5069.9059
          (    5058.0670      0.0000      0.0000 ) (    5069.9059      0.0000      0.0000 )
```

The susceptibility's mean is -41.6. For a cell of 69.9 Å³ that is -0.987×10⁻⁶ by volume, so the sample's own field adds −(8π/3) × (-0.987) = 8.26 ppm. Atom 1's tensor without that term has the diagonal 98.52, 92.97, 98.52, whose mean is 96.67. With the term, and averaged over like atoms, O1 has 104.94 ppm. Like atoms differ by at most 0.00 ppm before they are averaged.

| Site | σ₁₁ | σ₂₂ | σ₃₃ | Isotropic |
| --- | --- | --- | --- | --- |
| O1 | 101.2 | 106.8 | 106.8 | 104.9 |
| Sn1 | 3472.1 | 3472.1 | 3472.1 | 3472.1 |
| Ba1 | 5066.3 | 5066.3 | 5066.3 | 5066.3 |

The coarser mesh makes the crystal repeat after at least 33 Å, with 512 k-points. On it r²SCAN-L's least direct gap is 2.19 eV. VASP's susceptibility, in 10⁻⁶ cm³ per mole of cells, and its tensors, in ppm, are:

```
Approximate magnetic susceptibility, vGv (10^-6 cm^3/mole)
     1        -40.318711         -0.000000         -0.000000
     2          0.000000        -40.318711         -0.000000
     3          0.000000         -0.000000        -40.318711

CSA tensor (J. Mason, Solid State Nucl. Magn. Reson. 2, 285 (1993))
  for chemical shielding  (including the isotropic core contribution)
  BDIR labels direction of applied magnetic field (i.e. B0)
  For BDIR==1, B0 along x-axis, etc.
  Induced field listed along cartesian directions for each BDIR
 ------------------------------------------------------------------------------------------
                 EXCLUDING G=0 CONTRIBUTION              INCLUDING G=0 CONTRIBUTION
 ------------------------------------------------------------------------------------------
  ion  BDIR            X           Y           Z                X           Y           Z
          (   iso_shield        span        skew ) (   iso_shield        span        skew )
 ------------------------------------------------------------------------------------------
    1     1      99.8287      0.0000     -0.0000         111.3145      0.0000     -0.0000
          2      -0.0000     93.8997     -0.0000          -0.0000    105.3855     -0.0000
          3      -0.0000      0.0000     99.8287          -0.0000      0.0000    111.3145
          (      97.8524      5.9290     -1.0000 ) (     109.3381      5.9290     -1.0000 )
    2     1      99.8287     -0.0000      0.0000         111.3145     -0.0000      0.0000
          2      -0.0000     99.8287     -0.0000          -0.0000    111.3145     -0.0000
          3       0.0000     -0.0000     93.8997           0.0000     -0.0000    105.3855
          (      97.8524      5.9290     -1.0000 ) (     109.3381      5.9290     -1.0000 )
    3     1      93.8997     -0.0000      0.0000         105.3855     -0.0000      0.0000
          2       0.0000     99.8287      0.0000           0.0000    111.3145      0.0000
          3       0.0000      0.0000     99.8287           0.0000      0.0000    111.3145
          (      97.8524      5.9290     -1.0000 ) (     109.3381      5.9290     -1.0000 )
    4     1    3464.4534      0.0000     -0.0000        3475.9392      0.0000     -0.0000
          2       0.0000   3464.4534     -0.0000           0.0000   3475.9392     -0.0000
          3       0.0000      0.0000   3464.4534           0.0000      0.0000   3475.9392
          (    3464.4534      0.0000      0.0000 ) (    3475.9392      0.0000      0.0000 )
    5     1    5059.2044     -0.0000     -0.0000        5070.6901     -0.0000     -0.0000
          2      -0.0000   5059.2044     -0.0000          -0.0000   5070.6901     -0.0000
          3       0.0000     -0.0000   5059.2044           0.0000     -0.0000   5070.6901
          (    5059.2044      0.0000      0.0000 ) (    5070.6901      0.0000      0.0000 )
```

The susceptibility's mean is -40.3. For a cell of 69.9 Å³ that is -0.957×10⁻⁶ by volume, so the sample's own field adds −(8π/3) × (-0.957) = 8.02 ppm. Atom 1's tensor without that term has the diagonal 99.83, 93.90, 99.83, whose mean is 97.85. With the term, and averaged over like atoms, O1 has 105.87 ppm. Like atoms differ by at most 0.00 ppm before they are averaged.

| Site | σ₁₁ | σ₂₂ | σ₃₃ | Isotropic |
| --- | --- | --- | --- | --- |
| O1 | 101.9 | 107.8 | 107.8 | 105.9 |
| Sn1 | 3472.5 | 3472.5 | 3472.5 | 3472.5 |
| Ba1 | 5067.2 | 5067.2 | 5067.2 | 5067.2 |

| Site | Atoms | Isotropic shielding (ppm) | Span (ppm) | Skew |
| --- | --- | --- | --- | --- |
| O1 | 3 | 104.9 ± 0.9 | 5.5 ± 0.4 | -1.00 |
| Sn1 | 1 | 3472.1 ± 0.4 | 0.0 ± <0.1 | none |
| Ba1 | 1 | 5066.3 ± 0.9 | 0.0 ± <0.1 | none |

## Sn, a competing phase

It has no shieldings, since it has next to no gap in r²SCAN.

## Shifts

O's mean shielding in BaSnO3 is 104.9 ppm, so O1 has a shift of 104.9 − (-257.9) = +362.9 ppm. The others follow in the same way.

| Element | Reference | Its mean shielding (ppm) |
| --- | --- | --- |
| O | BaSnO3 | 104.9 |
| Sn | BaSnO3 | 3472.1 |
| Ba | BaSnO3 | 5066.3 |

| Phase | Site | Reference | Shift (ppm) |
| --- | --- | --- | --- |
| S1 | O1 | BaSnO3 | +362.9 |
| S1 | O2 | BaSnO3 | +155.7 |
| S1 | O3 | BaSnO3 | +260.8 |
| S1 | O4 | BaSnO3 | +358.0 |
| S1 | O5 | BaSnO3 | +132.6 |
| S1 | O6 | BaSnO3 | +157.7 |
| S1 | O7 | BaSnO3 | +327.2 |
| S1 | O8 | BaSnO3 | +382.6 |
| S1 | Sn1 | BaSnO3 | +323.8 |
| S1 | Ba1 | BaSnO3 | -451.3 |
| S1 | Ba2 | BaSnO3 | -131.2 |
| S1 | Ba3 | BaSnO3 | -356.7 |

## Pictures

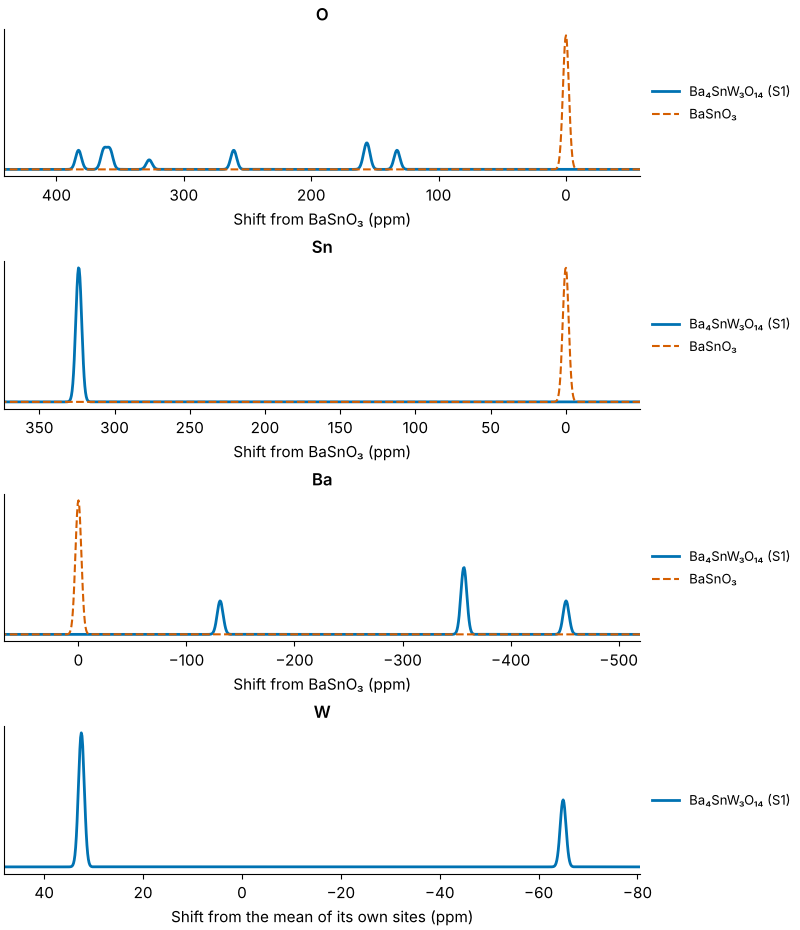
The isotropic NMR lines of Ba4SnW3O14 (S1) and of its competing phases, as fast spinning would leave them, in r²SCAN-L. Areas follow the numbers of atoms. The widths are only for drawing, and quadrupolar shifts and broadening are left out.

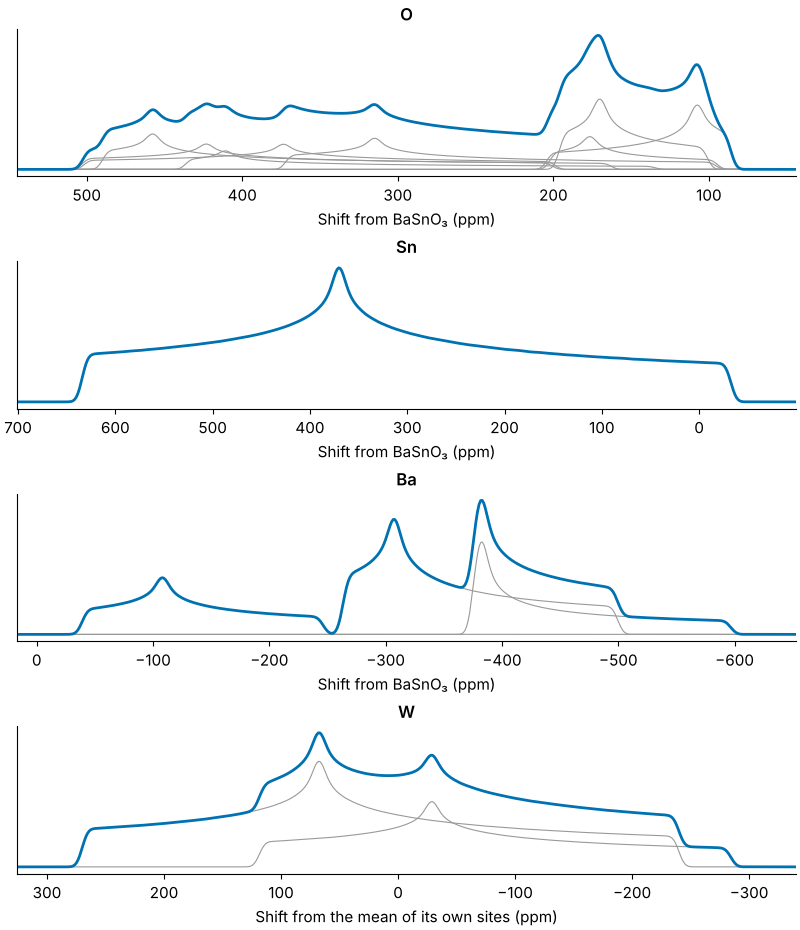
The lines of a powder of Ba4SnW3O14 (S1) at rest, from the shieldings' anisotropy alone. Thick lines are the sums, and thin ones single sites. Quadrupolar and dipolar broadening are left out.

## Wall times

Each is the whole time from the start to the converged result. Like runs can differ several times over from one machine to another.

```
VASP, r²SCAN-L, NMR shieldings, Ba4SnW3O14 (S1), 22 atoms, 600 eV, 48 k-points: 112.0 min on 16 virtual CPU cores (AMD EPYC)
VASP, r²SCAN-L, NMR shieldings, BaSnO3, 5 atoms, 600 eV, 1000 k-points: 6.3 min on 16 virtual CPU cores (AMD EPYC)
VASP, r²SCAN-L, NMR shieldings, BaSnO3, 5 atoms, 600 eV, 512 k-points: 3.7 min on 16 virtual CPU cores (AMD EPYC)
```
